# Valence photoemission: Ba2AuF7, polymorph S1

The nominal charges in Ba2AuF7 are Ba +2, Au +3 and F -1.

An X-ray ejects a valence electron from close to a nucleus, where its orbital is much as in the free atom. So the spectrum is the density of filled states, with each element's s, p, d and f parts weighted by that atomic shell's cross-section: I(E) = Σ (σ/s) × D(E), with s the share that is explained below. The weights fall at different rates as the photons harden, so two photon energies tell the orbitals apart.

The states are from r²SCAN, at a cutoff of 500 eV, on the structure that r²SCAN+rVV10 relaxed, and are repeated in LAK, a meta-GGA of another design, for an error bar. Their energies are Kohn–Sham levels, which put localised bands at too small a binding energy. Spin–orbit splitting, satellites, lifetimes and the angle of emission are left out. Spectra are broadened to 0.6 eV at half height.

A cross-section is for a whole electron, while D(E) counts only the part of each state that lies inside the atoms' spheres. So each cross-section is divided by the share of the free atom's orbital that lies inside the same sphere. That is rough where the share is small, as for a cation's empty outer shells.

Nothing bound by more than 34 eV is shown.

Polymorph S1 has the space group C2/m and 20 atoms in its cell.

For reference, BaAu2F8 and BaF2 are relaxed in the same way and put through the same calculation. They made up the lowest mixture of competing phases at 0 K in the learned potential of the structure search. DFT may favour another mixture, so a sample that split could hold other phases, with other spectra.

The cross-sections are calculated for free atoms in their ground configurations, in the Hartree–Fock–Slater model, without relativity. For each electron of a shell l they are σ = (4π²αω/3)[l R(l − 1)² + (l + 1) R(l + 1)²]/(2l + 1), with R the radial dipole integral to the continuum. Each orbital is given the cross-section of the element's outermost shell of that kind. Where the filled s or p shell beneath is in the valence too, states within 6 eV of that deep band's peak are given the deep shell's cross-section instead. A d or f part with no such shell in the valence is mostly the neighbours' tails, and gets no weight.

| Shell | Level in the free atom (eV) | Barns per electron at 1.5 keV | Barns per electron at 6 keV | Radius set for the sphere (Å) | Share inside it |
| --- | --- | --- | --- | --- | --- |
| F 2s | -35.9 | 1400 | 29.8 | 0.85 | 0.908 |
| F 2p | -17.0 | 126 | 0.679 | 0.85 | 0.846 |
| Ba 6s | -4.5 | 146 | 10.2 | 1.45 | 0.0748 |
| Ba 5s | -36.0 | 1490 | 103 | 1.45 | 0.961 |
| Ba 6p | -2.7 | 70.7 | 3.51 | 1.45 | 0.0259 |
| Ba 5p | -22.9 | 1370 | 68.1 | 1.45 | 0.907 |
| Ba 5d | -4.9 | 552 | 9.43 | 1.45 | 0.538 |
| Au 6s | -6.5 | 273 | 21.2 | 1.36 | 0.304 |
| Au 6p | -3.3 | 84.4 | 5.98 | 1.36 | 0.0732 |
| Au 5d | -12.6 | 2590 | 94.9 | 1.36 | 0.938 |

## Ba2AuF7, polymorph S1

In r²SCAN, on a 5×4×3 mesh, the highest filled level is at 0.8514 eV. The settings and the last cycles are below, and then, as a sample of VASP's projections, those of the highest filled band at the first k-point. The atoms are 14 F, 4 Ba, 2 Au, in that order.

```
ENCUT = 500
ISMEAR = 0
SIGMA = 0.03
METAGGA = R2SCAN
LORBIT = 1
RWIGS = 0.85 1.45 1.36

       N       E                     dE             d eps       ncg     rms          rms(c)
DAV:   7    -0.315029463481E+03    0.61801E-04   -0.63455E-05  5848   0.101E-01    0.477E-02
DAV:   8    -0.315029462850E+03    0.63107E-06   -0.14790E-04  8368   0.921E-02
   1 F= -.31502946E+03 E0= -.31502946E+03  d E =-.144897E-54

band    88 # energy    0.83220351 # occ.  2.00000000
ion      s     py     pz     px    dxy    dyz    dz2    dxz  x2-y2  fy3x2   fxyz   fyz2    fz3   fxz2   fzx2    fx3    tot
    1  0.000  0.017  0.000  0.000  0.000  0.000  0.000  0.000  0.000  0.000  0.000  0.000  0.000  0.000  0.000  0.000  0.017
    2  0.000  0.366  0.000  0.000  0.000  0.000  0.000  0.000  0.000  0.000  0.000  0.000  0.000  0.000  0.000  0.000  0.366
    3  0.000  0.016  0.000  0.000  0.000  0.000  0.000  0.000  0.000  0.000  0.000  0.000  0.000  0.000  0.000  0.000  0.016
    4  0.000  0.016  0.000  0.000  0.000  0.000  0.000  0.000  0.000  0.000  0.000  0.000  0.000  0.000  0.000  0.000  0.016
    5  0.000  0.017  0.000  0.000  0.000  0.000  0.000  0.000  0.000  0.000  0.000  0.000  0.000  0.000  0.000  0.000  0.017
    6  0.000  0.000  0.000  0.000  0.000  0.000  0.000  0.000  0.000  0.000  0.000  0.000  0.000  0.000  0.000  0.000  0.000
    7  0.000  0.000  0.000  0.000  0.000  0.000  0.000  0.000  0.000  0.000  0.000  0.000  0.000  0.000  0.000  0.000  0.000
    8  0.000  0.000  0.000  0.000  0.000  0.000  0.000  0.000  0.000  0.000  0.000  0.000  0.000  0.000  0.000  0.000  0.000
    9  0.000  0.000  0.000  0.000  0.000  0.000  0.000  0.000  0.000  0.000  0.000  0.000  0.000  0.000  0.000  0.000  0.000
   10  0.000  0.000  0.000  0.000  0.000  0.000  0.000  0.000  0.000  0.000  0.000  0.000  0.000  0.000  0.000  0.000  0.000
   11  0.000  0.000  0.000  0.000  0.000  0.000  0.000  0.000  0.000  0.000  0.000  0.000  0.000  0.000  0.000  0.000  0.000
   12  0.000  0.366  0.000  0.000  0.000  0.000  0.000  0.000  0.000  0.000  0.000  0.000  0.000  0.000  0.000  0.000  0.366
   13  0.000  0.000  0.000  0.000  0.000  0.000  0.000  0.000  0.000  0.000  0.000  0.000  0.000  0.000  0.000  0.000  0.000
   14  0.000  0.000  0.000  0.000  0.000  0.000  0.000  0.000  0.000  0.000  0.000  0.000  0.000  0.000  0.000  0.000  0.000
   15  0.000  0.002  0.000  0.000  0.001  0.000  0.000  0.000  0.000  0.000  0.000  0.000  0.000  0.000  0.000  0.000  0.004
   16  0.000  0.002  0.000  0.000  0.000  0.001  0.000  0.000  0.000  0.000  0.000  0.000  0.000  0.000  0.000  0.000  0.004
   17  0.000  0.002  0.000  0.000  0.001  0.000  0.000  0.000  0.000  0.000  0.000  0.000  0.000  0.000  0.000  0.000  0.004
   18  0.000  0.002  0.000  0.000  0.000  0.001  0.000  0.000  0.000  0.000  0.000  0.000  0.000  0.000  0.000  0.000  0.004
   19  0.000  0.000  0.000  0.000  0.000  0.000  0.000  0.000  0.000  0.000  0.000  0.000  0.000  0.000  0.000  0.000  0.000
   20  0.000  0.000  0.000  0.000  0.000  0.000  0.000  0.000  0.000  0.000  0.000  0.000  0.000  0.000  0.000  0.000  0.000
tot    0.000  0.805  0.001  0.000  0.003  0.003  0.000  0.000  0.000  0.000  0.002  0.000  0.000  0.000  0.000  0.000  0.814
```

In LAK, on a 5×4×3 mesh, the highest filled level is at 0.9179 eV. The settings and the last cycles are below, and then, as a sample of VASP's projections, those of the highest filled band at the first k-point. The atoms are 14 F, 4 Ba, 2 Au, in that order.

```
ENCUT = 500
ISMEAR = 0
SIGMA = 0.03
METAGGA = LAK
LORBIT = 1
RWIGS = 0.85 1.45 1.36

       N       E                     dE             d eps       ncg     rms          rms(c)
DAV:   8     0.173637043741E+03    0.79242E-04   -0.12312E-04  7040   0.109E-01    0.175E-02
DAV:   9     0.173637047666E+03    0.39253E-05   -0.13570E-04  7872   0.629E-02
   1 F= 0.17363705E+03 E0= 0.17363705E+03  d E =-.116235E-53

band    88 # energy    0.89894449 # occ.  2.00000000
ion      s     py     pz     px    dxy    dyz    dz2    dxz  x2-y2  fy3x2   fxyz   fyz2    fz3   fxz2   fzx2    fx3    tot
    1  0.000  0.016  0.000  0.000  0.000  0.000  0.000  0.000  0.000  0.000  0.000  0.000  0.000  0.000  0.000  0.000  0.016
    2  0.000  0.368  0.000  0.000  0.000  0.000  0.000  0.000  0.000  0.000  0.000  0.000  0.000  0.000  0.000  0.000  0.368
    3  0.000  0.015  0.000  0.000  0.000  0.000  0.000  0.000  0.000  0.000  0.000  0.000  0.000  0.000  0.000  0.000  0.015
    4  0.000  0.015  0.000  0.000  0.000  0.000  0.000  0.000  0.000  0.000  0.000  0.000  0.000  0.000  0.000  0.000  0.015
    5  0.000  0.016  0.000  0.000  0.000  0.000  0.000  0.000  0.000  0.000  0.000  0.000  0.000  0.000  0.000  0.000  0.016
    6  0.000  0.000  0.000  0.000  0.000  0.000  0.000  0.000  0.000  0.000  0.000  0.000  0.000  0.000  0.000  0.000  0.000
    7  0.000  0.000  0.000  0.000  0.000  0.000  0.000  0.000  0.000  0.000  0.000  0.000  0.000  0.000  0.000  0.000  0.000
    8  0.000  0.000  0.000  0.000  0.000  0.000  0.000  0.000  0.000  0.000  0.000  0.000  0.000  0.000  0.000  0.000  0.000
    9  0.000  0.000  0.000  0.000  0.000  0.000  0.000  0.000  0.000  0.000  0.000  0.000  0.000  0.000  0.000  0.000  0.000
   10  0.000  0.000  0.000  0.000  0.000  0.000  0.000  0.000  0.000  0.000  0.000  0.000  0.000  0.000  0.000  0.000  0.000
   11  0.000  0.000  0.000  0.000  0.000  0.000  0.000  0.000  0.000  0.000  0.000  0.000  0.000  0.000  0.000  0.000  0.000
   12  0.000  0.368  0.000  0.000  0.000  0.000  0.000  0.000  0.000  0.000  0.000  0.000  0.000  0.000  0.000  0.000  0.368
   13  0.000  0.000  0.000  0.000  0.000  0.000  0.000  0.000  0.000  0.000  0.000  0.000  0.000  0.000  0.000  0.000  0.000
   14  0.000  0.000  0.000  0.000  0.000  0.000  0.000  0.000  0.000  0.000  0.000  0.000  0.000  0.000  0.000  0.000  0.000
   15  0.000  0.002  0.000  0.000  0.001  0.000  0.000  0.000  0.000  0.000  0.000  0.000  0.000  0.000  0.000  0.000  0.004
   16  0.000  0.002  0.000  0.000  0.000  0.001  0.000  0.000  0.000  0.000  0.000  0.000  0.000  0.000  0.000  0.000  0.004
   17  0.000  0.002  0.000  0.000  0.001  0.000  0.000  0.000  0.000  0.000  0.000  0.000  0.000  0.000  0.000  0.000  0.004
   18  0.000  0.002  0.000  0.000  0.000  0.001  0.000  0.000  0.000  0.000  0.000  0.000  0.000  0.000  0.000  0.000  0.004
   19  0.000  0.000  0.000  0.000  0.000  0.000  0.000  0.000  0.000  0.000  0.000  0.000  0.000  0.000  0.000  0.000  0.000
   20  0.000  0.000  0.000  0.000  0.000  0.000  0.000  0.000  0.000  0.000  0.000  0.000  0.000  0.000  0.000  0.000  0.000
tot    0.000  0.805  0.001  0.000  0.002  0.003  0.000  0.000  0.000  0.000  0.002  0.000  0.000  0.000  0.000  0.000  0.813
```

The filled states of r²SCAN, per eV and atom, summed from VASP's projections with a Gaussian of standard deviation 0.15 eV, and the two spectra in barns per eV and atom, are below. Rows with next to no filled states are left out.

| Binding energy (eV) | F s | F p | Ba s | Ba p | Ba d | Ba f | Au s | Au p | Au d | Au f | At 1.5 keV | At 6 keV |
| --- | --- | --- | --- | --- | --- | --- | --- | --- | --- | --- | --- | --- |
| -0.4 | 0.000 | 0.001 | 0.000 | 0.000 | 0.000 | 0.000 | 0.000 | 0.000 | 0.000 | 0.000 | 2.81 | 0.049 |
| -0.2 | 0.000 | 0.022 | 0.000 | 0.000 | 0.000 | 0.000 | 0.000 | 0.000 | 0.000 | 0.000 | 12.1 | 0.247 |
| 0.0 | 0.000 | 0.103 | 0.000 | 0.002 | 0.001 | 0.000 | 0.000 | 0.000 | 0.000 | 0.000 | 40.2 | 0.97 |
| 0.2 | 0.000 | 0.235 | 0.000 | 0.008 | 0.002 | 0.001 | 0.000 | 0.000 | 0.003 | 0.000 | 113 | 3.08 |
| 0.4 | 0.000 | 0.533 | 0.001 | 0.023 | 0.004 | 0.001 | 0.000 | 0.000 | 0.019 | 0.000 | 272 | 8.03 |
| 0.6 | 0.000 | 0.953 | 0.002 | 0.035 | 0.008 | 0.003 | 0.002 | 0.000 | 0.077 | 0.000 | 559 | 17.4 |
| 0.8 | 0.000 | 1.289 | 0.002 | 0.039 | 0.011 | 0.005 | 0.005 | 0.000 | 0.227 | 0.000 | 951 | 30.7 |
| 1.0 | 0.001 | 1.448 | 0.003 | 0.044 | 0.016 | 0.005 | 0.006 | 0.000 | 0.420 | 0.000 | 1250 | 41.5 |
| 1.2 | 0.001 | 1.269 | 0.003 | 0.041 | 0.019 | 0.004 | 0.005 | 0.000 | 0.410 | 0.000 | 1240 | 41.3 |
| 1.4 | 0.001 | 0.830 | 0.004 | 0.030 | 0.016 | 0.002 | 0.006 | 0.000 | 0.212 | 0.000 | 976 | 33 |
| 1.6 | 0.001 | 0.569 | 0.003 | 0.023 | 0.013 | 0.002 | 0.018 | 0.001 | 0.172 | 0.000 | 769 | 26.7 |
| 1.8 | 0.001 | 0.374 | 0.002 | 0.013 | 0.009 | 0.001 | 0.029 | 0.001 | 0.239 | 0.000 | 645 | 23 |
| 2.0 | 0.000 | 0.184 | 0.001 | 0.004 | 0.003 | 0.000 | 0.017 | 0.000 | 0.148 | 0.000 | 457 | 16.2 |
| 2.2 | 0.000 | 0.241 | 0.000 | 0.001 | 0.001 | 0.000 | 0.004 | 0.000 | 0.036 | 0.001 | 249 | 8.14 |
| 2.4 | 0.000 | 0.380 | 0.000 | 0.002 | 0.001 | 0.000 | 0.001 | 0.000 | 0.007 | 0.002 | 142 | 3.61 |
| 2.6 | 0.000 | 0.500 | 0.000 | 0.003 | 0.002 | 0.000 | 0.001 | 0.001 | 0.013 | 0.004 | 141 | 3 |
| 2.8 | 0.000 | 0.675 | 0.001 | 0.007 | 0.002 | 0.000 | 0.002 | 0.001 | 0.025 | 0.009 | 177 | 3.91 |
| 3.0 | 0.000 | 0.790 | 0.002 | 0.012 | 0.003 | 0.000 | 0.002 | 0.002 | 0.028 | 0.012 | 189 | 4.34 |
| 3.2 | 0.000 | 0.514 | 0.001 | 0.008 | 0.002 | 0.000 | 0.002 | 0.002 | 0.023 | 0.008 | 162 | 3.94 |
| 3.4 | 0.000 | 0.250 | 0.000 | 0.003 | 0.001 | 0.000 | 0.002 | 0.004 | 0.020 | 0.003 | 131 | 3.55 |
| 3.6 | 0.001 | 0.260 | 0.000 | 0.004 | 0.001 | 0.000 | 0.001 | 0.012 | 0.017 | 0.003 | 133 | 4.05 |
| 3.8 | 0.003 | 0.420 | 0.000 | 0.005 | 0.001 | 0.000 | 0.000 | 0.031 | 0.017 | 0.006 | 176 | 5.74 |
| 4.0 | 0.003 | 0.518 | 0.000 | 0.006 | 0.001 | 0.000 | 0.001 | 0.041 | 0.037 | 0.007 | 252 | 8.53 |
| 4.2 | 0.002 | 0.395 | 0.000 | 0.005 | 0.001 | 0.000 | 0.001 | 0.028 | 0.084 | 0.005 | 352 | 12.2 |
| 4.4 | 0.001 | 0.247 | 0.000 | 0.005 | 0.001 | 0.000 | 0.001 | 0.011 | 0.148 | 0.002 | 468 | 16.5 |
| 4.6 | 0.000 | 0.208 | 0.000 | 0.006 | 0.001 | 0.000 | 0.000 | 0.003 | 0.207 | 0.000 | 555 | 19.6 |
| 4.8 | 0.000 | 0.209 | 0.000 | 0.007 | 0.001 | 0.000 | 0.000 | 0.001 | 0.228 | 0.000 | 524 | 18.6 |
| 5.0 | 0.000 | 0.100 | 0.000 | 0.003 | 0.000 | 0.000 | 0.000 | 0.000 | 0.110 | 0.000 | 369 | 13.1 |
| 5.2 | 0.000 | 0.021 | 0.000 | 0.001 | 0.000 | 0.000 | 0.000 | 0.000 | 0.026 | 0.000 | 269 | 9.61 |
| 5.4 | 0.000 | 0.077 | 0.000 | 0.005 | 0.000 | 0.000 | 0.001 | 0.000 | 0.110 | 0.000 | 346 | 12.4 |
| 5.6 | 0.001 | 0.161 | 0.000 | 0.012 | 0.000 | 0.000 | 0.003 | 0.000 | 0.216 | 0.000 | 441 | 15.9 |
| 5.8 | 0.003 | 0.122 | 0.000 | 0.007 | 0.000 | 0.000 | 0.010 | 0.000 | 0.115 | 0.000 | 408 | 14.8 |
| 6.0 | 0.009 | 0.186 | 0.000 | 0.005 | 0.000 | 0.000 | 0.031 | 0.000 | 0.082 | 0.000 | 333 | 12.3 |
| 6.2 | 0.009 | 0.199 | 0.000 | 0.007 | 0.000 | 0.000 | 0.034 | 0.000 | 0.081 | 0.000 | 296 | 10.9 |
| 6.4 | 0.004 | 0.096 | 0.000 | 0.004 | 0.000 | 0.000 | 0.012 | 0.000 | 0.056 | 0.000 | 320 | 11.5 |
| 6.6 | 0.009 | 0.155 | 0.000 | 0.009 | 0.000 | 0.000 | 0.001 | 0.000 | 0.155 | 0.000 | 401 | 14.2 |
| 6.8 | 0.010 | 0.185 | 0.000 | 0.012 | 0.000 | 0.000 | 0.000 | 0.000 | 0.188 | 0.000 | 392 | 13.8 |
| 7.0 | 0.003 | 0.051 | 0.000 | 0.004 | 0.000 | 0.000 | 0.000 | 0.000 | 0.051 | 0.000 | 233 | 8.2 |
| 7.2 | 0.000 | 0.003 | 0.000 | 0.000 | 0.000 | 0.000 | 0.000 | 0.000 | 0.003 | 0.000 | 78.6 | 2.77 |
| 8.2 | 0.000 | 0.000 | 0.000 | 0.009 | 0.000 | 0.000 | 0.000 | 0.000 | 0.000 | 0.000 | 152 | 7.43 |
| 8.4 | 0.002 | 0.004 | 0.000 | 0.153 | 0.000 | 0.000 | 0.000 | 0.000 | 0.000 | 0.000 | 558 | 27.4 |
| 8.6 | 0.008 | 0.024 | 0.000 | 0.818 | 0.000 | 0.000 | 0.000 | 0.000 | 0.003 | 0.000 | 1270 | 62.5 |
| 8.8 | 0.013 | 0.058 | 0.000 | 1.598 | 0.000 | 0.000 | 0.001 | 0.000 | 0.006 | 0.000 | 1840 | 90.5 |
| 9.0 | 0.010 | 0.058 | 0.000 | 1.379 | 0.000 | 0.000 | 0.001 | 0.000 | 0.006 | 0.000 | 1730 | 84.7 |
| 9.2 | 0.004 | 0.028 | 0.000 | 0.587 | 0.000 | 0.000 | 0.000 | 0.000 | 0.003 | 0.000 | 1060 | 51.9 |
| 9.4 | 0.001 | 0.005 | 0.000 | 0.105 | 0.000 | 0.000 | 0.000 | 0.000 | 0.000 | 0.000 | 423 | 20.8 |
| 9.6 | 0.000 | 0.000 | 0.000 | 0.006 | 0.000 | 0.000 | 0.000 | 0.000 | 0.000 | 0.000 | 108 | 5.31 |
| 20.2 | 0.016 | 0.000 | 0.000 | 0.000 | 0.000 | 0.000 | 0.000 | 0.000 | 0.000 | 0.000 | 215 | 4.81 |
| 20.4 | 0.271 | 0.000 | 0.006 | 0.001 | 0.000 | 0.000 | 0.000 | 0.000 | 0.000 | 0.000 | 639 | 14.3 |
| 20.6 | 0.987 | 0.000 | 0.021 | 0.005 | 0.001 | 0.000 | 0.000 | 0.000 | 0.000 | 0.000 | 1080 | 24.3 |
| 20.8 | 0.902 | 0.000 | 0.019 | 0.006 | 0.001 | 0.000 | 0.000 | 0.000 | 0.000 | 0.000 | 1050 | 23.7 |
| 21.0 | 0.227 | 0.000 | 0.006 | 0.002 | 0.000 | 0.000 | 0.000 | 0.000 | 0.000 | 0.000 | 590 | 13.3 |
| 21.2 | 0.014 | 0.000 | 0.000 | 0.000 | 0.000 | 0.000 | 0.000 | 0.000 | 0.000 | 0.000 | 191 | 4.32 |
| 22.4 | 0.001 | 0.000 | 0.000 | 0.000 | 0.000 | 0.000 | 0.000 | 0.000 | 0.000 | 0.000 | 61.4 | 1.41 |
| 22.6 | 0.039 | 0.000 | 0.001 | 0.000 | 0.000 | 0.000 | 0.000 | 0.001 | 0.000 | 0.000 | 274 | 6.33 |
| 22.8 | 0.389 | 0.001 | 0.008 | 0.000 | 0.000 | 0.000 | 0.000 | 0.007 | 0.002 | 0.003 | 717 | 16.7 |
| 23.0 | 0.922 | 0.003 | 0.024 | 0.000 | 0.000 | 0.000 | 0.001 | 0.016 | 0.008 | 0.007 | 1160 | 27.6 |
| 23.2 | 0.872 | 0.004 | 0.034 | 0.000 | 0.000 | 0.000 | 0.004 | 0.008 | 0.021 | 0.004 | 1280 | 31.1 |
| 23.4 | 0.658 | 0.004 | 0.049 | 0.000 | 0.000 | 0.000 | 0.011 | 0.002 | 0.018 | 0.001 | 1030 | 27.2 |
| 23.6 | 0.246 | 0.001 | 0.037 | 0.000 | 0.000 | 0.000 | 0.006 | 0.000 | 0.005 | 0.000 | 719 | 25.1 |
| 23.8 | 0.036 | 0.000 | 0.213 | 0.000 | 0.000 | 0.000 | 0.001 | 0.000 | 0.001 | 0.000 | 674 | 36.5 |
| 24.0 | 0.058 | 0.000 | 0.687 | 0.000 | 0.000 | 0.000 | 0.001 | 0.000 | 0.001 | 0.000 | 820 | 52.1 |
| 24.2 | 0.059 | 0.000 | 0.552 | 0.000 | 0.000 | 0.000 | 0.001 | 0.000 | 0.001 | 0.000 | 740 | 48 |
| 24.4 | 0.021 | 0.000 | 0.153 | 0.000 | 0.000 | 0.000 | 0.000 | 0.000 | 0.000 | 0.000 | 411 | 26.5 |
| 24.6 | 0.002 | 0.000 | 0.016 | 0.000 | 0.000 | 0.000 | 0.000 | 0.000 | 0.000 | 0.000 | 139 | 8.9 |
| 24.8 | 0.000 | 0.000 | 0.000 | 0.000 | 0.000 | 0.000 | 0.000 | 0.000 | 0.000 | 0.000 | 28.6 | 1.82 |

The peaks at 1.5 keV are below. A peak's place in LAK is the energy that has the same share of the electrons above it.

| Phase | Binding energy (eV) | In LAK (eV) | Height (b/eV per atom) | Made of |
| --- | --- | --- | --- | --- |
| S1 | 1.1 ± <0.1 | 1.1 | 1290 | Au d 75%, F p 14% |
| S1 | 4.7 ± <0.1 | 4.7 | 559 | Au d 92% |
| S1 | 5.6 ± <0.1 | 5.6 | 441 | Au d 91% |
| S1 | 6.7 ± <0.1 | 6.7 | 418 | Au d 89% |
| S1 | 8.9 ± <0.1 | 8.9 | 1880 | Ba p 98% |
| S1 | 20.7 ± 0.6 | 21.3 | 1140 | F s 97% |
| S1 | 23.2 ± 0.6 | 23.8 | 1280 | F s 91% |
| S1 | 24.1 ± 0.1 | 24.2 | 825 | Ba s 90%, F s 10% |

## BaAu2F8, a competing phase

In r²SCAN, on a 5×4×4 mesh, the highest filled level is at -0.2481 eV. The settings and the last cycles are below, and then, as a sample of VASP's projections, those of the highest filled band at the first k-point. The atoms are 16 F, 2 Ba, 4 Au, in that order.

```
ENCUT = 500
ISMEAR = 0
SIGMA = 0.03
METAGGA = R2SCAN
LORBIT = 1
RWIGS = 0.85 1.45 1.36

       N       E                     dE             d eps       ncg     rms          rms(c)
DAV:   6    -0.350836587447E+03   -0.44516E-04   -0.34278E-04 15280   0.153E-01    0.390E-02
DAV:   7    -0.350836577815E+03    0.96320E-05   -0.26488E-05  7296   0.591E-02
   1 F= -.35083658E+03 E0= -.35083658E+03  d E =-.585759E-22

band   104 # energy   -0.27284407 # occ.  2.00000000
ion      s     py     pz     px    dxy    dyz    dz2    dxz  x2-y2  fy3x2   fxyz   fyz2    fz3   fxz2   fzx2    fx3    tot
    1  0.000  0.033  0.000  0.001  0.000  0.000  0.000  0.000  0.000  0.000  0.000  0.000  0.000  0.000  0.000  0.000  0.034
    2  0.000  0.004  0.006  0.000  0.000  0.000  0.000  0.000  0.000  0.000  0.000  0.000  0.000  0.000  0.000  0.000  0.010
    3  0.000  0.004  0.006  0.000  0.000  0.000  0.000  0.000  0.000  0.000  0.000  0.000  0.000  0.000  0.000  0.000  0.010
    4  0.000  0.033  0.000  0.001  0.000  0.000  0.000  0.000  0.000  0.000  0.000  0.000  0.000  0.000  0.000  0.000  0.034
    5  0.000  0.001  0.015  0.018  0.000  0.000  0.000  0.000  0.000  0.000  0.000  0.000  0.000  0.000  0.000  0.000  0.034
    6  0.000  0.000  0.001  0.001  0.000  0.000  0.000  0.000  0.000  0.000  0.000  0.000  0.000  0.000  0.000  0.000  0.002
    7  0.000  0.000  0.022  0.041  0.000  0.000  0.000  0.000  0.000  0.000  0.000  0.000  0.000  0.000  0.000  0.000  0.063
    8  0.000  0.001  0.000  0.001  0.000  0.000  0.000  0.000  0.000  0.000  0.000  0.000  0.000  0.000  0.000  0.000  0.002
    9  0.000  0.001  0.000  0.001  0.000  0.000  0.000  0.000  0.000  0.000  0.000  0.000  0.000  0.000  0.000  0.000  0.002
   10  0.000  0.000  0.022  0.041  0.000  0.000  0.000  0.000  0.000  0.000  0.000  0.000  0.000  0.000  0.000  0.000  0.063
   11  0.000  0.004  0.014  0.001  0.000  0.000  0.000  0.000  0.000  0.000  0.000  0.000  0.000  0.000  0.000  0.000  0.018
   12  0.000  0.046  0.004  0.004  0.000  0.000  0.000  0.000  0.000  0.000  0.000  0.000  0.000  0.000  0.000  0.000  0.053
   13  0.000  0.046  0.004  0.004  0.000  0.000  0.000  0.000  0.000  0.000  0.000  0.000  0.000  0.000  0.000  0.000  0.053
   14  0.000  0.004  0.014  0.001  0.000  0.000  0.000  0.000  0.000  0.000  0.000  0.000  0.000  0.000  0.000  0.000  0.018
   15  0.000  0.001  0.015  0.018  0.000  0.000  0.000  0.000  0.000  0.000  0.000  0.000  0.000  0.000  0.000  0.000  0.034
   16  0.000  0.000  0.001  0.001  0.000  0.000  0.000  0.000  0.000  0.000  0.000  0.000  0.000  0.000  0.000  0.000  0.002
   17  0.000  0.000  0.000  0.000  0.000  0.000  0.000  0.000  0.000  0.000  0.000  0.000  0.000  0.000  0.000  0.000  0.001
   18  0.000  0.001  0.000  0.003  0.000  0.000  0.000  0.000  0.000  0.000  0.000  0.000  0.000  0.000  0.000  0.000  0.003
   19  0.002  0.000  0.000  0.000  0.001  0.025  0.000  0.015  0.000  0.000  0.000  0.000  0.000  0.000  0.000  0.000  0.044
   20  0.001  0.000  0.000  0.000  0.108  0.059  0.000  0.001  0.008  0.000  0.000  0.000  0.000  0.000  0.000  0.000  0.178
   21  0.002  0.000  0.000  0.000  0.001  0.025  0.000  0.015  0.000  0.000  0.000  0.000  0.000  0.000  0.000  0.000  0.044
   22  0.001  0.000  0.000  0.000  0.108  0.059  0.000  0.001  0.008  0.000  0.000  0.000  0.000  0.000  0.000  0.000  0.178
tot    0.007  0.177  0.124  0.137  0.219  0.167  0.001  0.034  0.017  0.000  0.000  0.000  0.000  0.000  0.000  0.000  0.884
```

In LAK, on a 5×4×4 mesh, the highest filled level is at -0.2710 eV. The settings and the last cycles are below, and then, as a sample of VASP's projections, those of the highest filled band at the first k-point. The atoms are 16 F, 2 Ba, 4 Au, in that order.

```
ENCUT = 500
ISMEAR = 0
SIGMA = 0.03
METAGGA = LAK
LORBIT = 1
RWIGS = 0.85 1.45 1.36

       N       E                     dE             d eps       ncg     rms          rms(c)
DAV:   6     0.226576404804E+03    0.93328E-04   -0.71491E-04 16448   0.260E-01    0.674E-02
DAV:   7     0.226576418453E+03    0.13649E-04   -0.13784E-04  8968   0.143E-01
   1 F= 0.22657642E+03 E0= 0.22657642E+03  d E =-.183022E-81

band   104 # energy   -0.29478842 # occ.  2.00000000
ion      s     py     pz     px    dxy    dyz    dz2    dxz  x2-y2  fy3x2   fxyz   fyz2    fz3   fxz2   fzx2    fx3    tot
    1  0.000  0.029  0.000  0.002  0.000  0.000  0.000  0.000  0.000  0.000  0.000  0.000  0.000  0.000  0.000  0.000  0.030
    2  0.000  0.005  0.010  0.000  0.000  0.000  0.000  0.000  0.000  0.000  0.000  0.000  0.000  0.000  0.000  0.000  0.015
    3  0.000  0.005  0.010  0.000  0.000  0.000  0.000  0.000  0.000  0.000  0.000  0.000  0.000  0.000  0.000  0.000  0.015
    4  0.000  0.029  0.000  0.002  0.000  0.000  0.000  0.000  0.000  0.000  0.000  0.000  0.000  0.000  0.000  0.000  0.030
    5  0.000  0.002  0.016  0.014  0.000  0.000  0.000  0.000  0.000  0.000  0.000  0.000  0.000  0.000  0.000  0.000  0.032
    6  0.000  0.000  0.000  0.001  0.000  0.000  0.000  0.000  0.000  0.000  0.000  0.000  0.000  0.000  0.000  0.000  0.001
    7  0.000  0.000  0.023  0.035  0.000  0.000  0.000  0.000  0.000  0.000  0.000  0.000  0.000  0.000  0.000  0.000  0.058
    8  0.000  0.000  0.000  0.002  0.000  0.000  0.000  0.000  0.000  0.000  0.000  0.000  0.000  0.000  0.000  0.000  0.002
    9  0.000  0.000  0.000  0.002  0.000  0.000  0.000  0.000  0.000  0.000  0.000  0.000  0.000  0.000  0.000  0.000  0.002
   10  0.000  0.000  0.023  0.035  0.000  0.000  0.000  0.000  0.000  0.000  0.000  0.000  0.000  0.000  0.000  0.000  0.058
   11  0.000  0.005  0.021  0.003  0.000  0.000  0.000  0.000  0.000  0.000  0.000  0.000  0.000  0.000  0.000  0.000  0.029
   12  0.000  0.038  0.005  0.004  0.000  0.000  0.000  0.000  0.000  0.000  0.000  0.000  0.000  0.000  0.000  0.000  0.047
   13  0.000  0.038  0.005  0.004  0.000  0.000  0.000  0.000  0.000  0.000  0.000  0.000  0.000  0.000  0.000  0.000  0.047
   14  0.000  0.005  0.021  0.003  0.000  0.000  0.000  0.000  0.000  0.000  0.000  0.000  0.000  0.000  0.000  0.000  0.029
   15  0.000  0.002  0.016  0.014  0.000  0.000  0.000  0.000  0.000  0.000  0.000  0.000  0.000  0.000  0.000  0.000  0.032
   16  0.000  0.000  0.000  0.001  0.000  0.000  0.000  0.000  0.000  0.000  0.000  0.000  0.000  0.000  0.000  0.000  0.001
   17  0.000  0.000  0.000  0.000  0.000  0.000  0.000  0.000  0.000  0.000  0.000  0.000  0.000  0.000  0.000  0.000  0.001
   18  0.000  0.000  0.000  0.002  0.000  0.000  0.000  0.000  0.000  0.000  0.000  0.000  0.000  0.000  0.000  0.000  0.003
   19  0.003  0.000  0.000  0.000  0.007  0.037  0.000  0.016  0.000  0.000  0.000  0.000  0.000  0.000  0.000  0.000  0.064
   20  0.002  0.000  0.000  0.000  0.086  0.067  0.000  0.001  0.004  0.000  0.000  0.000  0.000  0.000  0.000  0.000  0.160
   21  0.003  0.000  0.000  0.000  0.007  0.037  0.000  0.016  0.000  0.000  0.000  0.000  0.000  0.000  0.000  0.000  0.064
   22  0.002  0.000  0.000  0.000  0.086  0.067  0.000  0.001  0.004  0.000  0.000  0.000  0.000  0.000  0.000  0.000  0.160
tot    0.010  0.158  0.152  0.124  0.186  0.208  0.001  0.035  0.008  0.000  0.000  0.000  0.000  0.000  0.000  0.000  0.883
```

The filled states of r²SCAN, per eV and atom, summed from VASP's projections with a Gaussian of standard deviation 0.15 eV, and the two spectra in barns per eV and atom, are below. Rows with next to no filled states are left out.

| Binding energy (eV) | F s | F p | Ba s | Ba p | Au s | Au p | Au d | Au f | At 1.5 keV | At 6 keV |
| --- | --- | --- | --- | --- | --- | --- | --- | --- | --- | --- |
| -0.4 | 0.000 | 0.004 | 0.000 | 0.000 | 0.000 | 0.000 | 0.004 | 0.000 | 207 | 7.31 |
| -0.2 | 0.000 | 0.109 | 0.000 | 0.001 | 0.001 | 0.000 | 0.108 | 0.000 | 757 | 26.7 |
| 0.0 | 0.000 | 0.613 | 0.000 | 0.005 | 0.007 | 0.000 | 0.625 | 0.000 | 1620 | 57.2 |
| 0.2 | 0.000 | 0.965 | 0.001 | 0.007 | 0.010 | 0.000 | 1.021 | 0.000 | 2080 | 73.5 |
| 0.4 | 0.000 | 0.521 | 0.000 | 0.004 | 0.006 | 0.000 | 0.578 | 0.000 | 1710 | 61 |
| 0.6 | 0.000 | 0.127 | 0.000 | 0.001 | 0.017 | 0.000 | 0.209 | 0.000 | 1180 | 42.9 |
| 0.8 | 0.001 | 0.142 | 0.000 | 0.001 | 0.053 | 0.001 | 0.386 | 0.001 | 1000 | 37.5 |
| 1.0 | 0.001 | 0.137 | 0.000 | 0.001 | 0.053 | 0.001 | 0.386 | 0.001 | 860 | 32.2 |
| 1.2 | 0.000 | 0.128 | 0.000 | 0.001 | 0.016 | 0.000 | 0.117 | 0.000 | 535 | 19.2 |
| 1.4 | 0.000 | 0.508 | 0.000 | 0.003 | 0.002 | 0.001 | 0.021 | 0.002 | 292 | 8.7 |
| 1.6 | 0.000 | 0.902 | 0.000 | 0.006 | 0.002 | 0.002 | 0.025 | 0.006 | 256 | 5.8 |
| 1.8 | 0.001 | 1.218 | 0.000 | 0.011 | 0.003 | 0.004 | 0.038 | 0.015 | 317 | 7.04 |
| 2.0 | 0.001 | 1.368 | 0.001 | 0.014 | 0.005 | 0.006 | 0.057 | 0.021 | 365 | 8.68 |
| 2.2 | 0.001 | 1.042 | 0.001 | 0.011 | 0.006 | 0.006 | 0.063 | 0.016 | 352 | 9.01 |
| 2.4 | 0.001 | 0.687 | 0.001 | 0.008 | 0.005 | 0.007 | 0.051 | 0.010 | 298 | 8.22 |
| 2.6 | 0.002 | 0.482 | 0.001 | 0.006 | 0.003 | 0.012 | 0.038 | 0.006 | 264 | 7.91 |
| 2.8 | 0.003 | 0.523 | 0.000 | 0.007 | 0.002 | 0.029 | 0.039 | 0.006 | 300 | 9.71 |
| 3.0 | 0.005 | 0.798 | 0.001 | 0.010 | 0.001 | 0.059 | 0.069 | 0.011 | 396 | 13.4 |
| 3.2 | 0.005 | 0.840 | 0.001 | 0.009 | 0.001 | 0.063 | 0.103 | 0.011 | 507 | 17.4 |
| 3.4 | 0.003 | 0.536 | 0.000 | 0.006 | 0.001 | 0.036 | 0.147 | 0.006 | 660 | 23 |
| 3.6 | 0.001 | 0.396 | 0.000 | 0.005 | 0.001 | 0.014 | 0.290 | 0.003 | 901 | 31.7 |
| 3.8 | 0.001 | 0.459 | 0.000 | 0.006 | 0.002 | 0.009 | 0.442 | 0.001 | 1080 | 38.1 |
| 4.0 | 0.001 | 0.412 | 0.000 | 0.006 | 0.001 | 0.005 | 0.416 | 0.001 | 948 | 33.5 |
| 4.2 | 0.000 | 0.130 | 0.000 | 0.002 | 0.000 | 0.002 | 0.131 | 0.000 | 570 | 20.1 |
| 4.4 | 0.000 | 0.016 | 0.000 | 0.001 | 0.000 | 0.000 | 0.018 | 0.000 | 346 | 12.3 |
| 4.6 | 0.000 | 0.085 | 0.000 | 0.005 | 0.001 | 0.000 | 0.117 | 0.000 | 492 | 17.6 |
| 4.8 | 0.001 | 0.273 | 0.000 | 0.013 | 0.004 | 0.000 | 0.359 | 0.000 | 769 | 27.6 |
| 5.0 | 0.006 | 0.302 | 0.000 | 0.011 | 0.019 | 0.000 | 0.307 | 0.000 | 838 | 30.3 |
| 5.2 | 0.016 | 0.383 | 0.000 | 0.011 | 0.059 | 0.000 | 0.190 | 0.000 | 706 | 25.8 |
| 5.4 | 0.016 | 0.360 | 0.000 | 0.007 | 0.061 | 0.000 | 0.143 | 0.000 | 555 | 20.4 |
| 5.6 | 0.007 | 0.150 | 0.000 | 0.004 | 0.019 | 0.000 | 0.084 | 0.000 | 535 | 19.3 |
| 5.8 | 0.014 | 0.252 | 0.000 | 0.010 | 0.002 | 0.000 | 0.248 | 0.000 | 674 | 23.8 |
| 6.0 | 0.018 | 0.344 | 0.000 | 0.011 | 0.001 | 0.000 | 0.341 | 0.000 | 700 | 24.5 |
| 6.2 | 0.006 | 0.126 | 0.000 | 0.003 | 0.001 | 0.000 | 0.123 | 0.000 | 451 | 15.8 |
| 6.4 | 0.001 | 0.011 | 0.000 | 0.000 | 0.000 | 0.000 | 0.011 | 0.000 | 169 | 5.89 |
| 8.6 | 0.000 | 0.000 | 0.000 | 0.003 | 0.000 | 0.000 | 0.000 | 0.000 | 92.7 | 4.54 |
| 8.8 | 0.000 | 0.005 | 0.000 | 0.093 | 0.000 | 0.000 | 0.001 | 0.000 | 338 | 16.6 |
| 9.0 | 0.003 | 0.028 | 0.000 | 0.525 | 0.001 | 0.001 | 0.005 | 0.000 | 724 | 35.5 |
| 9.2 | 0.004 | 0.041 | 0.000 | 0.857 | 0.001 | 0.001 | 0.008 | 0.000 | 930 | 45.6 |
| 9.4 | 0.002 | 0.021 | 0.000 | 0.532 | 0.000 | 0.000 | 0.004 | 0.000 | 722 | 35.4 |
| 9.6 | 0.000 | 0.003 | 0.000 | 0.085 | 0.000 | 0.000 | 0.001 | 0.000 | 334 | 16.4 |
| 9.8 | 0.000 | 0.000 | 0.000 | 0.003 | 0.000 | 0.000 | 0.000 | 0.000 | 89.4 | 4.39 |
| 21.6 | 0.003 | 0.000 | 0.000 | 0.000 | 0.000 | 0.000 | 0.000 | 0.000 | 153 | 3.48 |
| 21.8 | 0.121 | 0.000 | 0.002 | 0.000 | 0.000 | 0.002 | 0.000 | 0.001 | 619 | 14.1 |
| 22.0 | 0.938 | 0.003 | 0.013 | 0.000 | 0.001 | 0.018 | 0.005 | 0.008 | 1460 | 33.1 |
| 22.2 | 1.747 | 0.006 | 0.017 | 0.001 | 0.003 | 0.028 | 0.022 | 0.013 | 2140 | 48.5 |
| 22.4 | 1.405 | 0.006 | 0.009 | 0.001 | 0.008 | 0.012 | 0.038 | 0.005 | 2140 | 48.8 |
| 22.6 | 1.057 | 0.005 | 0.012 | 0.001 | 0.019 | 0.003 | 0.027 | 0.001 | 1640 | 37.5 |
| 22.8 | 0.545 | 0.003 | 0.008 | 0.001 | 0.013 | 0.001 | 0.011 | 0.000 | 954 | 22 |
| 23.0 | 0.075 | 0.000 | 0.001 | 0.000 | 0.002 | 0.000 | 0.001 | 0.000 | 382 | 8.88 |
| 23.2 | 0.002 | 0.000 | 0.000 | 0.000 | 0.000 | 0.000 | 0.000 | 0.000 | 94.3 | 2.2 |
| 23.8 | 0.000 | 0.000 | 0.001 | 0.000 | 0.000 | 0.000 | 0.000 | 0.000 | 37.3 | 2.45 |
| 24.0 | 0.003 | 0.000 | 0.035 | 0.000 | 0.000 | 0.000 | 0.000 | 0.000 | 134 | 8.86 |
| 24.2 | 0.016 | 0.000 | 0.196 | 0.000 | 0.000 | 0.000 | 0.000 | 0.000 | 283 | 18.7 |
| 24.4 | 0.019 | 0.000 | 0.305 | 0.000 | 0.000 | 0.000 | 0.000 | 0.000 | 358 | 23.9 |
| 24.6 | 0.009 | 0.000 | 0.196 | 0.000 | 0.000 | 0.000 | 0.000 | 0.000 | 277 | 18.6 |
| 24.8 | 0.001 | 0.000 | 0.033 | 0.000 | 0.000 | 0.000 | 0.000 | 0.000 | 129 | 8.69 |
| 25.0 | 0.000 | 0.000 | 0.001 | 0.000 | 0.000 | 0.000 | 0.000 | 0.000 | 35.1 | 2.37 |

The peaks at 1.5 keV are below. A peak's place in LAK is the energy that has the same share of the electrons above it.

| Phase | Binding energy (eV) | In LAK (eV) | Height (b/eV per atom) | Made of |
| --- | --- | --- | --- | --- |
| BaAu2F8 | 0.2 ± <0.1 | 0.2 | 2080 | Au d 94% |
| BaAu2F8 | 3.8 ± <0.1 | 3.8 | 1080 | Au d 92% |
| BaAu2F8 | 4.9 ± 0.1 | 4.8 | 838 | Au d 90% |
| BaAu2F8 | 5.9 ± 0.1 | 5.8 | 722 | Au d 89% |
| BaAu2F8 | 9.2 ± 0.1 | 9.1 | 930 | Ba p 97% |
| BaAu2F8 | 22.3 ± 0.6 | 22.9 | 2230 | F s 95% |
| BaAu2F8 | 24.4 ± <0.1 | 24.4 | 358 | Ba s 94% |

## BaF2, a competing phase

In r²SCAN, on a 8×8×8 mesh, the highest filled level is at -0.4410 eV. The settings and the last cycles are below, and then, as a sample of VASP's projections, those of the highest filled band at the first k-point. The atoms are 2 F, 1 Ba, in that order.

```
ENCUT = 500
ISMEAR = 0
SIGMA = 0.03
METAGGA = R2SCAN
LORBIT = 1
RWIGS = 0.85 1.45

       N       E                     dE             d eps       ncg     rms          rms(c)
DAV:   8    -0.465362562867E+02   -0.44428E-05   -0.10273E-06  1056   0.186E-02    0.180E-03
DAV:   9    -0.465362556788E+02    0.60795E-06   -0.49271E-07  1000   0.107E-02
   1 F= -.46536256E+02 E0= -.46536256E+02  d E =-.167621E-14

band    12 # energy   -0.55353401 # occ.  2.00000000
ion      s     py     pz     px    dxy    dyz    dz2    dxz  x2-y2  fy3x2   fxyz   fyz2    fz3   fxz2   fzx2    fx3    tot
    1  0.000  0.188  0.000  0.188  0.000  0.000  0.000  0.000  0.000  0.000  0.000  0.000  0.000  0.000  0.000  0.000  0.375
    2  0.000  0.188  0.000  0.188  0.000  0.000  0.000  0.000  0.000  0.000  0.000  0.000  0.000  0.000  0.000  0.000  0.375
    3  0.000  0.012  0.000  0.012  0.000  0.000  0.000  0.000  0.000  0.002  0.000  0.001  0.000  0.001  0.000  0.002  0.030
tot    0.000  0.387  0.000  0.387  0.000  0.000  0.000  0.000  0.000  0.002  0.000  0.001  0.000  0.001  0.000  0.002  0.780
```

In LAK, on a 8×8×8 mesh, the highest filled level is at -0.4112 eV. The settings and the last cycles are below, and then, as a sample of VASP's projections, those of the highest filled band at the first k-point. The atoms are 2 F, 1 Ba, in that order.

```
ENCUT = 500
ISMEAR = 0
SIGMA = 0.03
METAGGA = LAK
LORBIT = 1
RWIGS = 0.85 1.45

       N       E                     dE             d eps       ncg     rms          rms(c)
DAV:   9     0.201393794015E+02    0.18798E-04   -0.10761E-05  1504   0.341E-02    0.751E-03
DAV:  10     0.201393809937E+02    0.15922E-05   -0.13407E-06   960   0.213E-02
   1 F= 0.20139381E+02 E0= 0.20139381E+02  d E =-.119703E-11

band    12 # energy   -0.53060256 # occ.  2.00000000
ion      s     py     pz     px    dxy    dyz    dz2    dxz  x2-y2  fy3x2   fxyz   fyz2    fz3   fxz2   fzx2    fx3    tot
    1  0.000  0.062  0.250  0.063  0.000  0.000  0.000  0.000  0.000  0.000  0.000  0.000  0.000  0.000  0.000  0.000  0.375
    2  0.000  0.062  0.250  0.063  0.000  0.000  0.000  0.000  0.000  0.000  0.000  0.000  0.000  0.000  0.000  0.000  0.375
    3  0.000  0.004  0.015  0.004  0.000  0.000  0.000  0.000  0.000  0.001  0.000  0.000  0.004  0.000  0.000  0.001  0.029
tot    0.000  0.128  0.516  0.129  0.000  0.000  0.000  0.000  0.000  0.001  0.000  0.000  0.004  0.000  0.000  0.001  0.779
```

The filled states of r²SCAN, per eV and atom, summed from VASP's projections with a Gaussian of standard deviation 0.15 eV, and the two spectra in barns per eV and atom, are below. Rows with next to no filled states are left out.

| Binding energy (eV) | F s | F p | Ba s | Ba p | Ba d | Ba f | At 1.5 keV | At 6 keV |
| --- | --- | --- | --- | --- | --- | --- | --- | --- |
| -0.4 | 0.000 | 0.009 | 0.000 | 0.001 | 0.000 | 0.000 | 52.5 | 1.44 |
| -0.2 | 0.000 | 0.256 | 0.000 | 0.014 | 0.001 | 0.001 | 199 | 5.45 |
| 0.0 | 0.000 | 1.581 | 0.000 | 0.087 | 0.005 | 0.008 | 447 | 12.2 |
| 0.2 | 0.000 | 2.793 | 0.001 | 0.150 | 0.012 | 0.016 | 634 | 17.2 |
| 0.4 | 0.001 | 2.205 | 0.002 | 0.111 | 0.017 | 0.013 | 637 | 16.9 |
| 0.6 | 0.001 | 1.724 | 0.005 | 0.077 | 0.026 | 0.007 | 554 | 14.1 |
| 0.8 | 0.001 | 1.803 | 0.009 | 0.063 | 0.039 | 0.005 | 484 | 11.6 |
| 1.0 | 0.001 | 1.741 | 0.011 | 0.041 | 0.047 | 0.004 | 407 | 8.94 |
| 1.2 | 0.000 | 1.279 | 0.011 | 0.020 | 0.038 | 0.002 | 291 | 5.91 |
| 1.4 | 0.000 | 0.571 | 0.006 | 0.006 | 0.018 | 0.001 | 160 | 3.06 |
| 1.6 | 0.000 | 0.125 | 0.001 | 0.001 | 0.004 | 0.000 | 63.5 | 1.16 |
| 1.8 | 0.000 | 0.009 | 0.000 | 0.000 | 0.000 | 0.000 | 17 | 0.3 |
| 7.2 | 0.000 | 0.000 | 0.000 | 0.001 | 0.000 | 0.000 | 74.9 | 3.67 |
| 7.4 | 0.001 | 0.000 | 0.000 | 0.038 | 0.000 | 0.000 | 400 | 19.6 |
| 7.6 | 0.008 | 0.007 | 0.000 | 0.470 | 0.000 | 0.000 | 1300 | 64 |
| 7.8 | 0.024 | 0.045 | 0.000 | 1.923 | 0.000 | 0.000 | 2640 | 130 |
| 8.0 | 0.026 | 0.096 | 0.000 | 3.071 | 0.000 | 0.000 | 3330 | 164 |
| 8.2 | 0.011 | 0.075 | 0.000 | 1.915 | 0.000 | 0.000 | 2610 | 128 |
| 8.4 | 0.001 | 0.019 | 0.000 | 0.423 | 0.000 | 0.000 | 1260 | 62.1 |
| 8.6 | 0.000 | 0.001 | 0.000 | 0.026 | 0.000 | 0.000 | 371 | 18.2 |
| 19.6 | 0.004 | 0.000 | 0.000 | 0.000 | 0.000 | 0.000 | 146 | 3.47 |
| 19.8 | 0.096 | 0.000 | 0.008 | 0.000 | 0.000 | 0.000 | 645 | 15 |
| 20.0 | 0.873 | 0.000 | 0.038 | 0.003 | 0.001 | 0.000 | 1670 | 38.1 |
| 20.2 | 2.382 | 0.000 | 0.057 | 0.010 | 0.003 | 0.001 | 2510 | 56.6 |
| 20.4 | 1.710 | 0.000 | 0.025 | 0.010 | 0.002 | 0.001 | 2170 | 48.5 |
| 20.6 | 0.291 | 0.000 | 0.003 | 0.002 | 0.000 | 0.000 | 1070 | 23.8 |
| 20.8 | 0.011 | 0.000 | 0.000 | 0.000 | 0.000 | 0.000 | 299 | 6.62 |
| 22.6 | 0.000 | 0.000 | 0.002 | 0.000 | 0.000 | 0.000 | 119 | 8.17 |
| 22.8 | 0.001 | 0.000 | 0.093 | 0.000 | 0.000 | 0.000 | 476 | 32.6 |
| 23.0 | 0.014 | 0.001 | 0.758 | 0.000 | 0.000 | 0.000 | 1070 | 73.1 |
| 23.2 | 0.039 | 0.001 | 1.323 | 0.000 | 0.000 | 0.000 | 1370 | 93.2 |
| 23.4 | 0.031 | 0.000 | 0.624 | 0.000 | 0.000 | 0.000 | 1020 | 68.9 |
| 23.6 | 0.008 | 0.000 | 0.105 | 0.000 | 0.000 | 0.000 | 447 | 30.1 |
| 23.8 | 0.001 | 0.000 | 0.006 | 0.000 | 0.000 | 0.000 | 118 | 7.89 |

The peaks at 1.5 keV are below. A peak's place in LAK is the energy that has the same share of the electrons above it.

| Phase | Binding energy (eV) | In LAK (eV) | Height (b/eV per atom) | Made of |
| --- | --- | --- | --- | --- |
| BaF2 | 0.3 ± <0.1 | 0.3 | 657 | F p 50%, Ba p 47% |
| BaF2 | 8.0 ± <0.1 | 8.0 | 3330 | Ba p 99% |
| BaF2 | 20.2 ± 0.6 | 20.8 | 2510 | F s 97% |
| BaF2 | 23.2 ± <0.1 | 23.2 | 1370 | Ba s 97% |

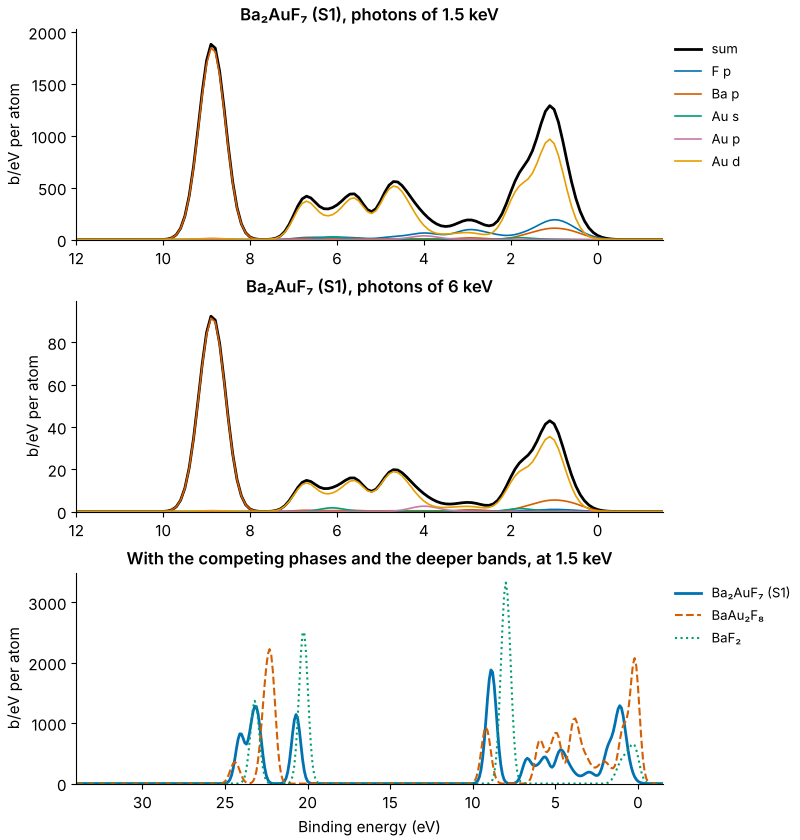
The valence photoemission of Ba2AuF7 (S1) in r²SCAN without spin–orbit coupling, by orbital at two photon energies, and beside its competing phases. Each crystal's energies are counted from its own valence top, or Fermi level if it has no gap, and lines are drawn 0.6 eV wide. The first two panels are scaled to the upper band, so a deeper peak may run off them.

## Wall times

Each is the whole time from the start to the converged result. Like runs can differ several times over from one machine to another.

```
VASP, r²SCAN, valence states, Ba2AuF7 (S1), 20 atoms, 500 eV, 5×4×3 k-points: 3.4 min on 16 virtual CPU cores (AMD EPYC)
VASP, LAK, valence states, Ba2AuF7 (S1), 20 atoms, 500 eV, 5×4×3 k-points: 4.2 min on 16 virtual CPU cores (AMD EPYC)
VASP, r²SCAN, valence states, BaAu2F8, 22 atoms, 500 eV, 5×4×4 k-points: 6.5 min on 16 virtual CPU cores (Intel(R) Xeon(R) Processor)
VASP, LAK, valence states, BaAu2F8, 22 atoms, 500 eV, 5×4×4 k-points: 6.2 min on 16 virtual CPU cores (Intel(R) Xeon(R) Processor)
VASP, r²SCAN, valence states, BaF2, 3 atoms, 500 eV, 8×8×8 k-points: 0.30 min on 16 virtual CPU cores (AMD EPYC)
VASP, LAK, valence states, BaF2, 3 atoms, 500 eV, 8×8×8 k-points: 0.28 min on 16 virtual CPU cores (AMD EPYC)
```
